# Isotope shifts of the vibrations: Mn3VSb3O13, polymorph F3

The nominal charges in Mn3VSb3O13 are Mn +2, V +5, Sb +5 and O -2.

The state of this polymorph that was run is F3-1.

The modes are from r²SCAN+rVV10 with a Hubbard U of 4.57 eV on Mn and 5.28 eV on V, in our DFT code. The log of the vibrations tells of the spins and the U.

Changing an isotope changes the masses and leaves the force constants alone, so the shifts show which atoms each line belongs to. The dynamical matrix was built again from the force constants that were calculated for the vibrations at Γ, with each of the elements below in turn given another mass, and modes were paired by the overlap of their eigenvectors. A star marks a pair whose squared overlap is under 0.7, where the new mass mixes neighbouring modes and the shift means little. The masses are physical constants.

| Element | Usual mass (amu) | Substituted mass (amu) |
| --- | --- | --- |
| O | 15.999 | 17.999 |
| Sb | 121.760 | 122.904 |

| cm⁻¹ | Symmetry | O's share (%), and shift with ¹⁸O (cm⁻¹) | Sb's share (%), and shift with ¹²³Sb (cm⁻¹) |
| --- | --- | --- | --- |
| 93.6 | A | 25, -1.42 | 39, -0.17 |
| 112.7 | A | 26, -1.89 | 19, -0.10 |
| 120.2 | A | 26, -1.91 | 47, -0.26 |
| 140.0 | A | 15, -1.38 | 22, -0.15 |
| 151.3 | A | 18, -1.71 | 17, -0.12 |
| 157.0 | A | 16, -1.71 | 19, -0.14 |
| 166.9 | A | 29, -2.84 | 31, -0.24 |
| 183.3 | A | 56, -6.91 | 25, -0.22 |
| 187.7 | A | 67, -6.98 | 22, -0.19 |
| 196.3 | A | 23, -3.17 | 19, -0.18 |
| 203.1 | A | 41, -4.90 | 39, -0.38 |
| 209.8 | A | 45, -4.81 | 26, -0.25 |
| 216.5 | A | 17, -2.37 | 38, -0.38 |
| 227.2 | A | 22, -2.99* | 22, -0.25 |
| 228.0 | A | 30, -4.13* | 25, -0.25 |
| 238.6 | A | 42, -5.52 | 25, -0.28 |
| 268.4 | A | 67, -11.09 | 17, -0.22 |
| 273.7 | A | 59, -10.13 | 15, -0.20 |
| 281.2 | A | 67, -11.04 | 17, -0.23 |
| 287.5 | A | 64, -11.09 | 21, -0.29 |
| 290.3 | A | 68, -11.56 | 21, -0.28 |
| 299.3 | A | 59, -9.57 | 26, -0.36 |
| 300.1 | A | 55, -9.41 | 10, -0.14 |
| 320.8 | A | 68, -13.04 | 13, -0.20 |
| 323.5 | A | 56, -10.41 | 18, -0.26 |
| 327.4 | A | 48, -8.46 | 11, -0.16 |
| 340.9 | A | 78, -14.96 | 10, -0.17 |
| 356.1 | A | 83, -16.46 | 9, -0.15 |
| 363.0 | A | 71, -14.04 | 15, -0.25 |
| 385.3 | A | 80, -18.11 | 5, -0.08 |
| 392.0 | A | 83, -18.11 | 12, -0.22 |
| 406.8 | A | 57, -13.13* | 4, -0.08 |
| 410.2 | A | 76, -17.93* | 13, -0.25 |
| 438.7 | A | 70, -15.19 | 2, -0.04 |
| 443.3 | A | 93, -24.26 | 3, -0.06 |
| 455.1 | A | 89, -22.87 | 1, -0.01 |
| 473.1 | A | 90, -24.27 | 7, -0.15 |
| 487.8 | A | 87, -24.03 | 5, -0.10 |
| 506.7 | A | 90, -26.17 | 3, -0.08 |
| 520.0 | A | 95, -28.33 | 3, -0.07 |
| 525.2 | A | 92, -27.30 | 2, -0.06 |
| 532.9 | A | 90, -27.47 | 8, -0.21 |
| 536.9 | A | 90, -27.31 | 4, -0.10 |
| 546.1 | A | 92, -28.22 | 4, -0.10 |
| 572.7 | A | 91, -29.75 | 4, -0.10 |
| 579.6 | A | 94, -30.83 | 4, -0.10 |
| 602.8 | A | 94, -32.14 | 4, -0.11 |
| 619.9 | A | 95, -33.68 | 3, -0.08 |
| 632.3 | A | 91, -32.79 | 6, -0.18 |
| 647.8 | A | 90, -33.18 | 7, -0.22 |
| 672.1 | A | 94, -36.01 | 6, -0.18 |
| 689.5 | A | 98, -38.58 | 2, -0.05 |
| 705.1 | A | 96, -38.56 | 1, -0.05 |
| 716.7 | A | 97, -39.55 | 3, -0.08 |
| 748.5 | A | 94, -40.08 | 4, -0.14 |
| 774.7 | A | 95, -42.10 | 2, -0.07 |
| 871.4 | A | 82, -40.39 | 0, -0.01 |

For a small change of mass, or a mode that the element dominates, and unless the mode mixes with a near one of its own symmetry, a shift is close to ω[√(1 − s(1 − m/m′)) − 1], where m and m′ are the two masses and s is the element's share of the kinetic energy. That is exact for a diatomic molecule, and for any mode to first order in the change of mass. For the mode at 775 cm⁻¹ (A) with ¹⁸O that is 774.7 × [√(1 − 0.953 × 0.1111) − 1] = -42.17 cm⁻¹, against -42.10 from the whole matrix. The shifts are harmonic, and leave out the change of volume and the disorder of a mixture of isotopes.

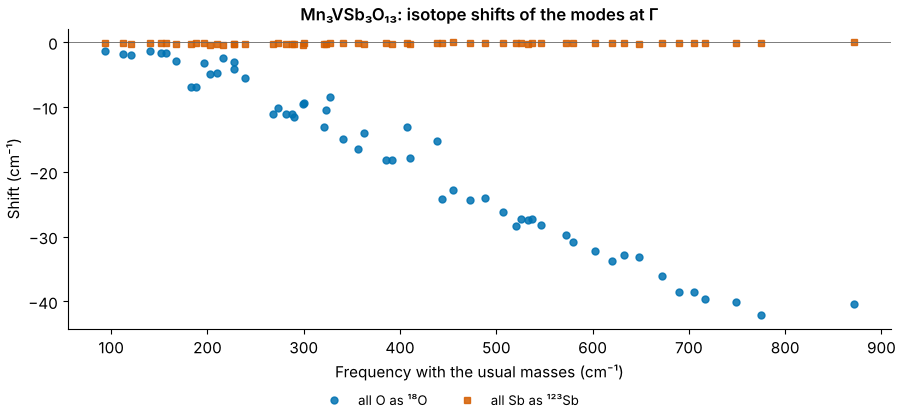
How far each real mode at Γ of polymorph F3 of Mn3VSb3O13 moves when all atoms of one element are given another isotope's mass.
